# Band edges against the vacuum: PoPtO3, polymorph S1 (part 1 of 2)

The nominal charges in PoPtO3 are Po +2, Pt +4 and O -2.

## Set-up

The slabs are cut from polymorph S1, as DFT relaxed it. The slabs are those of the surface energies, with the same indices.

A crystal's levels have no zero of their own, so a slab ties them to the vacuum. A thin slab's own levels are moved by its faces and by confinement, so the crystal's edges are carried into it instead, by the potential at the cores of the atoms in its middle. The ionisation energy runs from the valence top to the vacuum, and the electron affinity from the conduction bottom. Both depend on the face, through its dipole.

## The crystal

In r²SCAN+rVV10 on a 5×4×3 mesh, VASP printed the potential at each atom's core, and the levels at the k-points of the two edges:

```
 average (electrostatic) potential at core
       1-119.7983       2-119.7969       3-119.7988       4-119.7975       5-119.3458
       6-119.3485       7-119.3429       8-119.3450       9-119.3429      10-119.3450
      11-119.3458      12-119.3485      13 -96.2418      14 -96.2422      15 -96.2418
      16 -96.2422      17 -65.0961      18 -65.0960      19 -65.0959      20 -65.0964

 k-point     1 :       0.0000    0.0000    0.0000
  band No.  band energies     occupation 
    106       4.6426      2.00000
    107       4.7896      2.00000
    108       5.1628      2.00000
    109       6.5381      0.00000
    110       6.6422      0.00000
    111       6.8158      0.00000

 k-point    11 :       0.2000    0.0000    0.3333
  band No.  band energies     occupation 
    106       4.5817      2.00000
    107       4.6273      2.00000
    108       4.6603      2.00000
    109       6.4819      0.00000
    110       6.5453      0.00000
    111       7.2088      0.00000
```

The highest filled level is 5.163 eV and the lowest empty one 6.482, on the crystal's own zero. The band structure of this state, which has more k-points and is given with its DFT results, found its top 0.000 eV above the mesh's, so at 5.163 eV, and a gap of 1.312.

## The (101) face

The slab has 80 atoms in 4 repeats of the crystal, and as cut is 16.0 Å thick. No thicker one was run in DFT.

This is VASP's electrostatic energy of an electron, averaged over planes, on the slab's own zero. Each pair is a height above the slab's middle in Å and the energy in eV.

```
−14.66 5.614; −14.16 5.614; −13.66 5.614; −13.16 5.614; −12.66 5.614; −12.16 5.614; −11.66 5.613; −11.16 5.612; −10.66 5.610; −10.16 5.600; −9.66 5.555; −9.16 5.343; −8.66 4.343; −8.16 1.051; −7.66 −1.006; −7.16 −2.695; −6.66 −9.654; −6.16 −11.422; −5.66 −6.708; −5.16 −1.915; −4.66 −1.682; −4.16 −2.741; −3.66 −2.040; −3.16 −2.013; −2.66 −6.862; −2.16 −11.223; −1.66 −9.103; −1.16 −2.881; −0.66 −1.698; −0.16 −2.246; 0.34 −2.277; 0.84 −1.688; 1.34 −4.667; 1.84 −10.724; 2.34 −10.566; 2.84 −4.297; 3.34 −1.563; 3.84 −2.478; 4.34 −2.524; 4.84 −1.237; 5.34 −2.725; 5.84 −9.414; 6.34 −11.355; 6.84 −7.013; 7.34 −1.581; 7.84 −0.675; 8.34 2.598; 8.84 4.874; 9.34 5.459; 9.84 5.580; 10.34 5.605; 10.84 5.611; 11.34 5.613; 11.84 5.613; 12.34 5.614; 12.84 5.614; 13.34 5.614; 13.84 5.614; 14.34 5.614; 14.84 5.615
```

The vacuum level, read 1.5 Å from the cell's edge, is 5.614 eV. It changes by 0.000 eV over the next 0.7 Å inward.

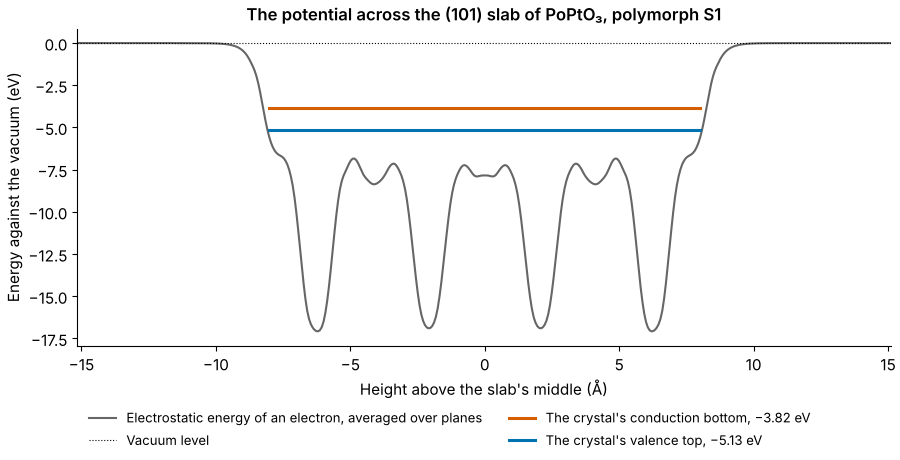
The potential across the (101) slab in r²SCAN+rVV10, with the crystal's band edges placed on it.

VASP printed the potential at each atom's core, and the levels at the k-points of the slab's highest filled one and its lowest empty one:

```
 average (electrostatic) potential at core
       1-123.0139       2-123.0139       3-124.0757       4-123.6896       5-123.6896
       6-124.4254       7-124.3741       8-124.6867       9-124.6867      10-124.4094
      11-124.2125      12-124.2125      13-123.8315      14-123.8315      15-124.5601
      16-123.8776      17-123.8776      18-124.4398      19-124.2719      20-124.1356
      21-124.1356      22-124.4909      23-124.0064      24-124.0064      25-124.0064
      26-124.0064      27-124.4910      28-124.1357      29-124.1357      30-124.2720
      31-124.4399      32-123.8778      33-123.8778      34-124.5603      35-123.8317
      36-123.8317      37-124.2127      38-124.2127      39-124.4096      40-124.6869
      41-124.6869      42-124.3742      43-124.4256      44-123.6897      45-123.6897
      46-124.0758      47-123.0140      48-123.0140      49-101.2322      50-101.2322
      51-100.6168      52-100.6168      53-100.8763      54-100.8763      55-101.0276
      56-101.0276      57-100.8764      58-100.8764      59-101.0277      60-101.0277
      61-101.2324      62-101.2324      63-100.6170      64-100.6170      65 -69.1885
      66 -70.2346      67 -69.5614      68 -70.0651      69 -69.6147      70 -70.0162
      71 -69.7279      72 -69.8231      73 -69.8231      74 -69.7280      75 -70.0163
      76 -69.6149      77 -70.0653      78 -69.5616      79 -70.2347      80 -69.1886

 k-point     1 :       0.0000    0.0000    0.0000
  band No.  band energies     occupation 
    430       0.2233      2.00000
    431       0.3417      2.00000
    432       0.3483      2.00000
    433       0.7645      0.00000
    434       0.7862      0.00000
    435       1.7814      0.00000
```

The potential at each atom's core, in eV, is compared with that at the same site of the crystal. The atoms marked as inner give the shift between the two zeros, and the others show how far the face's influence reaches.

| Atom | Height (Å) | In the slab | In the crystal | Shift | Inner |
| --- | --- | --- | --- | --- | --- |
| O 1 | −7.95 | −123.014 | −119.343 | −3.671 |  |
| O 2 | −7.95 | −123.014 | −119.343 | −3.671 |  |
| Po 65 | −7.82 | −69.189 | −65.096 | −4.092 |  |
| O 3 | −7.36 | −124.076 | −119.797 | −4.278 |  |
| Po 66 | −7.01 | −70.235 | −65.096 | −5.139 |  |
| O 4 | −6.69 | −123.690 | −119.349 | −4.341 |  |
| O 5 | −6.69 | −123.690 | −119.349 | −4.341 |  |
| O 6 | −6.49 | −124.425 | −119.798 | −4.627 |  |
| Pt 51 | −6.29 | −100.617 | −96.242 | −4.375 |  |
| Pt 52 | −6.29 | −100.617 | −96.242 | −4.375 |  |
| Pt 49 | −6.26 | −101.232 | −96.242 | −4.990 |  |
| Pt 50 | −6.26 | −101.232 | −96.242 | −4.990 |  |
| O 8 | −5.89 | −124.687 | −119.345 | −5.342 |  |
| O 9 | −5.89 | −124.687 | −119.345 | −5.342 |  |
| O 7 | −5.89 | −124.374 | −119.799 | −4.575 |  |
| Po 67 | −5.40 | −69.561 | −65.096 | −4.465 |  |
| O 10 | −5.19 | −124.409 | −119.797 | −4.613 |  |
| Po 68 | −4.65 | −70.065 | −65.096 | −4.969 |  |
| O 11 | −4.41 | −124.213 | −119.346 | −4.867 |  |
| O 12 | −4.41 | −124.213 | −119.346 | −4.867 |  |
| O 13 | −3.86 | −123.832 | −119.343 | −4.489 |  |
| O 14 | −3.86 | −123.832 | −119.343 | −4.489 |  |
| Po 69 | −3.69 | −69.615 | −65.096 | −4.518 |  |
| O 15 | −3.13 | −124.560 | −119.797 | −4.763 |  |
| Po 70 | −2.98 | −70.016 | −65.096 | −4.920 | yes |
| O 16 | −2.50 | −123.878 | −119.349 | −4.529 | yes |
| O 17 | −2.50 | −123.878 | −119.349 | −4.529 | yes |
| O 18 | −2.29 | −124.440 | −119.798 | −4.642 | yes |
| Pt 53 | −2.08 | −100.876 | −96.242 | −4.634 | yes |
| Pt 54 | −2.08 | −100.876 | −96.242 | −4.634 | yes |
| Pt 55 | −2.08 | −101.028 | −96.242 | −4.786 | yes |
| Pt 56 | −2.08 | −101.028 | −96.242 | −4.786 | yes |
| O 19 | −1.87 | −124.272 | −119.799 | −4.473 | yes |
| O 20 | −1.66 | −124.136 | −119.345 | −4.791 | yes |
| O 21 | −1.66 | −124.136 | −119.345 | −4.791 | yes |
| Po 71 | −1.19 | −69.728 | −65.096 | −4.632 | yes |
| O 22 | −1.02 | −124.491 | −119.797 | −4.694 | yes |
| Po 72 | −0.52 | −69.823 | −65.096 | −4.727 | yes |
| O 23 | −0.32 | −124.006 | −119.346 | −4.661 | yes |
| O 24 | −0.32 | −124.006 | −119.346 | −4.661 | yes |
| O 25 | 0.31 | −124.006 | −119.343 | −4.663 | yes |
| O 26 | 0.31 | −124.006 | −119.343 | −4.663 | yes |
| Po 73 | 0.52 | −69.823 | −65.096 | −4.727 | yes |
| O 27 | 1.02 | −124.491 | −119.797 | −4.694 | yes |
| Po 74 | 1.19 | −69.728 | −65.096 | −4.632 | yes |
| O 28 | 1.66 | −124.136 | −119.349 | −4.787 | yes |
| O 29 | 1.66 | −124.136 | −119.349 | −4.787 | yes |
| O 30 | 1.87 | −124.272 | −119.798 | −4.474 | yes |
| Pt 57 | 2.08 | −100.876 | −96.242 | −4.634 | yes |
| Pt 58 | 2.08 | −100.876 | −96.242 | −4.634 | yes |
| Pt 59 | 2.08 | −101.028 | −96.242 | −4.786 | yes |
| Pt 60 | 2.08 | −101.028 | −96.242 | −4.786 | yes |
| O 31 | 2.29 | −124.440 | −119.799 | −4.641 | yes |
| O 32 | 2.50 | −123.878 | −119.345 | −4.533 | yes |
| O 33 | 2.50 | −123.878 | −119.345 | −4.533 | yes |
| Po 75 | 2.97 | −70.016 | −65.096 | −4.920 | yes |
| O 34 | 3.13 | −124.560 | −119.797 | −4.763 |  |
| Po 76 | 3.68 | −69.615 | −65.096 | −4.519 |  |
| O 35 | 3.85 | −123.832 | −119.346 | −4.486 |  |
| O 36 | 3.85 | −123.832 | −119.346 | −4.486 |  |
| O 37 | 4.41 | −124.213 | −119.343 | −4.870 |  |
| O 38 | 4.41 | −124.213 | −119.343 | −4.870 |  |
| Po 77 | 4.65 | −70.065 | −65.096 | −4.969 |  |
| O 39 | 5.19 | −124.410 | −119.797 | −4.612 |  |
| Po 78 | 5.40 | −69.562 | −65.096 | −4.466 |  |
| O 42 | 5.89 | −124.374 | −119.798 | −4.576 |  |
| O 40 | 5.89 | −124.687 | −119.349 | −5.338 |  |
| O 41 | 5.89 | −124.687 | −119.349 | −5.338 |  |
| Pt 61 | 6.26 | −101.232 | −96.242 | −4.990 |  |
| Pt 62 | 6.26 | −101.232 | −96.242 | −4.990 |  |
| Pt 63 | 6.28 | −100.617 | −96.242 | −4.375 |  |
| Pt 64 | 6.28 | −100.617 | −96.242 | −4.375 |  |
| O 43 | 6.49 | −124.426 | −119.799 | −4.627 |  |
| O 44 | 6.69 | −123.690 | −119.345 | −4.345 |  |
| O 45 | 6.69 | −123.690 | −119.345 | −4.345 |  |
| Po 79 | 7.01 | −70.235 | −65.096 | −5.139 |  |
| O 46 | 7.36 | −124.076 | −119.797 | −4.279 |  |
| Po 80 | 7.82 | −69.189 | −65.096 | −4.093 |  |
| O 47 | 7.95 | −123.014 | −119.346 | −3.668 |  |
| O 48 | 7.95 | −123.014 | −119.346 | −3.668 |  |

The 32 inner atoms' mean shift is −4.681 eV, with a scatter of 0.112.

So the crystal's valence top lies at 5.163 + (−4.681) = 0.482 eV on the slab's zero. The ionisation energy is 5.614 − (0.482) = 5.132 eV. The electron affinity is that less the gap, 5.132 − 1.312 = 3.820 eV.

At each point of the relaxation the driver returned the mean vacuum level and the held cores' mean potential, in eV.

| Point | Vacuum | Cores | Difference |
| --- | --- | --- | --- |
| 1 | 5.629 | −108.173 | 113.802 |
| 2 | 5.614 | −108.164 | 113.778 |

For both energies the error in eV is 0.112 for the inner cores' scatter, 0.024 for the last step of the relaxation and 0.000 for the mesh, which combine as √(0.112² + 0.024² + 0.000²) = 0.115, with the mesh's taken from (110). The slab's highest filled level lies 0.13 eV below the crystal's valence top. Within the atoms' spheres it is 62% Pt d, 32% Pt s and 6% O p, with 97% on the 38% of the atoms that lie within 2.5 Å of the outermost. The slab's lowest empty level lies 1.03 eV below the crystal's conduction bottom. Within the atoms' spheres it is 36% Po p, 27% Pt d and 16% O p, with 88% on the 38% of the atoms that lie within 2.5 Å of the outermost.

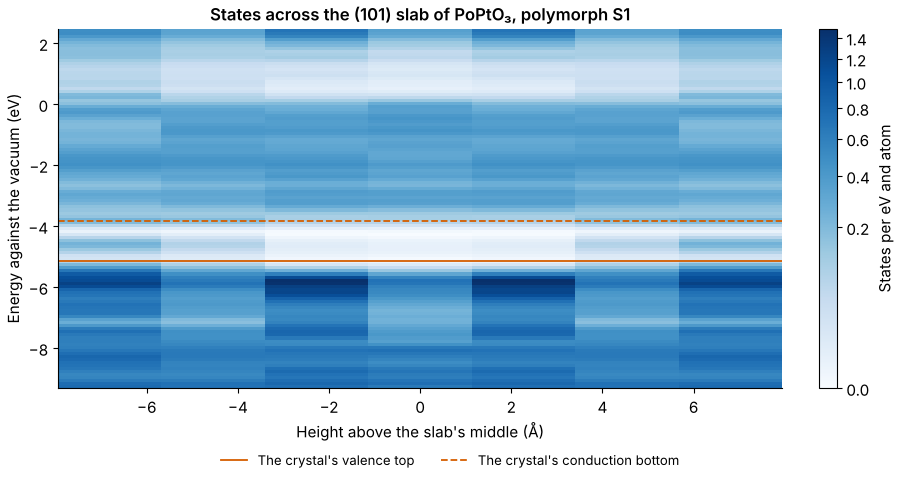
The density of states in slices across the (101) slab in r²SCAN+rVV10, counting only what lies within the atoms' spheres, with each atom shared between its two nearest slices. It comes from a 4×2×1 mesh with each level broadened by a Gaussian of 0.1 eV, so edges are blurred and a wide band can show false dips. The colour scale is stretched at its low end, so that faint states show.

These are the states per eV and atom near the edges, by slices of height in Å, for the upper half of the slab. Energies are in eV from the crystal's valence top.

| Energy | −1.1 to 1.1 | 1.1 to 3.4 | 3.4 to 5.7 | 5.7 to 7.9 |
| --- | --- | --- | --- | --- |
| −2.33 | 0.387 | 0.834 | 0.472 | 0.736 |
| −2.13 | 0.298 | 0.697 | 0.257 | 0.405 |
| −1.93 | 0.241 | 0.528 | 0.202 | 0.338 |
| −1.73 | 0.243 | 0.513 | 0.353 | 0.667 |
| −1.53 | 0.260 | 0.541 | 0.375 | 0.685 |
| −1.33 | 0.356 | 0.726 | 0.388 | 0.661 |
| −1.13 | 0.485 | 1.101 | 0.401 | 0.689 |
| −0.93 | 0.538 | 1.200 | 0.494 | 0.844 |
| −0.73 | 0.684 | 1.463 | 0.704 | 1.248 |
| −0.53 | 0.568 | 1.143 | 0.589 | 1.090 |
| −0.33 | 0.140 | 0.251 | 0.313 | 0.670 |
| −0.13 | 0.010 | 0.018 | 0.090 | 0.209 |
| 0.07 | 0.000 | 0.000 | 0.009 | 0.021 |
| 0.27 | 0.002 | 0.003 | 0.029 | 0.077 |
| 0.47 | 0.003 | 0.007 | 0.075 | 0.210 |
| 0.67 | 0.001 | 0.003 | 0.055 | 0.167 |
| 0.87 | 0.000 | 0.000 | 0.005 | 0.017 |
| 1.07 | 0.003 | 0.004 | 0.008 | 0.010 |
| 1.27 | 0.074 | 0.078 | 0.161 | 0.195 |
| 1.47 | 0.109 | 0.101 | 0.140 | 0.153 |
| 1.67 | 0.182 | 0.205 | 0.159 | 0.151 |
| 1.87 | 0.349 | 0.370 | 0.276 | 0.218 |
| 2.07 | 0.332 | 0.341 | 0.295 | 0.281 |
| 2.27 | 0.365 | 0.384 | 0.306 | 0.275 |
| 2.47 | 0.222 | 0.260 | 0.210 | 0.169 |
| 2.67 | 0.288 | 0.345 | 0.308 | 0.245 |
| 2.87 | 0.328 | 0.391 | 0.319 | 0.313 |
| 3.07 | 0.366 | 0.428 | 0.399 | 0.430 |
| 3.27 | 0.359 | 0.440 | 0.438 | 0.453 |
| 3.47 | 0.307 | 0.387 | 0.399 | 0.423 |
| 3.67 | 0.327 | 0.322 | 0.357 | 0.333 |

## The (111) face

The slab has 80 atoms in 4 repeats of the crystal, and as cut is 14.1 Å thick. No thicker one was run in DFT.

This is VASP's electrostatic energy of an electron, averaged over planes, on the slab's own zero. Each pair is a height above the slab's middle in Å and the energy in eV.

```
−13.69 5.178; −13.19 5.178; −12.69 5.178; −12.19 5.178; −11.69 5.178; −11.19 5.178; −10.69 5.178; −10.19 5.178; −9.69 5.177; −9.19 5.175; −8.69 5.166; −8.19 5.117; −7.69 4.847; −7.19 3.221; −6.69 0.263; −6.19 −4.282; −5.69 −11.680; −5.19 −8.205; −4.69 −2.437; −4.19 −3.242; −3.69 −3.183; −3.19 −2.952; −2.69 −5.146; −2.19 −11.476; −1.69 −9.158; −1.19 −3.136; −0.69 −3.371; −0.19 −3.379; 0.31 −3.029; 0.81 −5.469; 1.31 −11.684; 1.81 −8.924; 2.31 −3.218; 2.81 −3.370; 3.31 −3.549; 3.81 −3.362; 4.31 −5.258; 4.81 −13.170; 5.31 −10.185; 5.81 −5.289; 6.31 −1.792; 6.81 1.621; 7.31 3.817; 7.81 5.174; 8.31 5.392; 8.81 5.430; 9.31 5.436; 9.81 5.437; 10.31 5.436; 10.81 5.435; 11.31 5.435; 11.81 5.434; 12.31 5.434; 12.81 5.433; 13.31 5.433; 13.81 5.433
```

The vacuum level, read 1.5 Å from the cell's edge, is 5.178 eV below the slab and 5.433 above it. It changes by 0.001 eV over the next 0.7 Å inward.

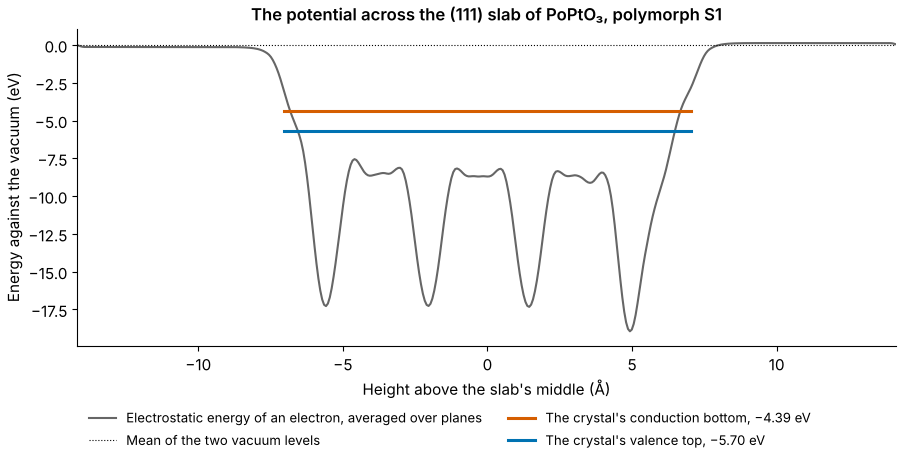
The potential across the (111) slab in r²SCAN+rVV10, with the crystal's band edges placed on it. The step at the cell's edge is the dipole correction.

VASP printed the potential at each atom's core, and the levels at the k-points of the slab's highest filled one and its lowest empty one:

```
 average (electrostatic) potential at core
       1-123.7631       2-123.9561       3-124.7025       4-123.9869       5-125.0382
       6-124.1366       7-124.6575       8-124.3457       9-125.1325      10-124.5898
      11-125.1051      12-125.2725      13-125.3984      14-125.3675      15-124.7973
      16-124.9449      17-125.3309      18-125.2407      19-124.7974      20-124.9162
      21-125.3489      22-124.9029      23-125.0664      24-124.7910      25-124.9134
      26-125.2778      27-124.9322      28-124.9104      29-125.5059      30-125.3902
      31-125.0331      32-124.8776      33-125.4132      34-125.6676      35-124.2940
      36-124.5630      37-125.1398      38-125.6917      39-124.9841      40-125.1407
      41-126.1790      42-125.3823      43-124.9638      44-125.4172      45-125.6129
      46-124.5028      47-124.7047      48-124.2063      49-101.3036      50-101.1190
      51-101.8106      52-101.5515      53-101.8544      54-101.6514      55-101.7852
      56-101.8070      57-101.7843      58-101.7456      59-102.1864      60-102.0413
      61-101.8183      62-101.8757      63-101.3857      64-101.7957      65 -70.1900
      66 -70.4718      67 -70.5111      68 -70.3569      69 -70.6061      70 -70.4830
      71 -70.7655      72 -70.7904      73 -70.7287      74 -70.5966      75 -70.7865
      76 -70.5107      77 -70.6596      78 -70.8897      79 -70.4904      80 -70.9740

 k-point     3 :       0.0000    0.5000    0.0000
  band No.  band energies     occupation 
    430      -0.5840      2.00000
    431      -0.5753      2.00000
    432      -0.4578      2.00000
    433       0.2838      0.00000
    434       0.7992      0.00000
    435       0.8893      0.00000

 k-point     2 :       0.3333    0.0000    0.0000
  band No.  band energies     occupation 
    430      -0.5634      2.00000
    431      -0.5074      2.00000
    432      -0.4741      2.00000
    433       0.1671      0.00000
    434       0.7623      0.00000
    435       0.8931      0.00000
```

The potential at each atom's core, in eV, is compared with that at the same site of the crystal. The atoms marked as inner give the shift between the two zeros, and the others show how far the face's influence reaches.

| Atom | Height (Å) | In the slab | In the crystal | Shift | Inner |
| --- | --- | --- | --- | --- | --- |
| O 1 | −6.95 | −123.763 | −119.343 | −4.420 |  |
| O 2 | −6.66 | −123.956 | −119.798 | −4.158 |  |
| Po 65 | −5.99 | −70.190 | −65.096 | −5.094 |  |
| O 4 | −5.88 | −123.987 | −119.346 | −4.641 |  |
| O 3 | −5.78 | −124.703 | −119.349 | −5.354 |  |
| O 6 | −5.74 | −124.137 | −119.797 | −4.340 |  |
| Po 66 | −5.60 | −70.472 | −65.096 | −5.376 |  |
| Pt 50 | −5.58 | −101.119 | −96.242 | −4.877 |  |
| O 5 | −5.55 | −125.038 | −119.797 | −5.241 |  |
| Pt 49 | −5.54 | −101.304 | −96.242 | −5.061 |  |
| O 8 | −5.42 | −124.346 | −119.345 | −5.001 |  |
| Po 68 | −5.34 | −70.357 | −65.096 | −5.261 |  |
| Po 67 | −5.30 | −70.511 | −65.096 | −5.415 |  |
| O 7 | −5.25 | −124.657 | −119.343 | −5.315 |  |
| O 9 | −4.40 | −125.132 | −119.799 | −5.334 |  |
| O 10 | −4.14 | −124.590 | −119.349 | −5.241 |  |
| O 11 | −4.06 | −125.105 | −119.346 | −5.759 |  |
| Pt 51 | −3.81 | −101.811 | −96.242 | −5.568 |  |
| Pt 52 | −3.78 | −101.552 | −96.242 | −5.310 |  |
| O 12 | −3.57 | −125.272 | −119.343 | −5.930 |  |
| O 13 | −3.39 | −125.398 | −119.345 | −6.053 |  |
| O 14 | −3.09 | −125.368 | −119.798 | −5.569 |  |
| Po 69 | −2.48 | −70.606 | −65.096 | −5.510 | yes |
| O 15 | −2.37 | −124.797 | −119.349 | −5.449 | yes |
| O 16 | −2.34 | −124.945 | −119.346 | −5.599 | yes |
| Po 70 | −2.17 | −70.483 | −65.096 | −5.387 | yes |
| O 17 | −2.06 | −125.331 | −119.797 | −5.533 | yes |
| Pt 53 | −2.05 | −101.854 | −96.242 | −5.612 | yes |
| Pt 54 | −2.05 | −101.651 | −96.242 | −5.410 | yes |
| O 18 | −2.03 | −125.241 | −119.797 | −5.444 | yes |
| Po 71 | −1.93 | −70.766 | −65.096 | −5.669 | yes |
| O 19 | −1.75 | −124.797 | −119.343 | −5.454 | yes |
| O 20 | −1.73 | −124.916 | −119.345 | −5.571 | yes |
| Po 72 | −1.61 | −70.790 | −65.096 | −5.695 | yes |
| O 21 | −1.00 | −125.349 | −119.799 | −5.550 | yes |
| O 22 | −0.70 | −124.903 | −119.349 | −5.554 | yes |
| O 23 | −0.54 | −125.066 | −119.346 | −5.721 | yes |
| Pt 55 | −0.31 | −101.785 | −96.242 | −5.543 | yes |
| Pt 56 | −0.31 | −101.807 | −96.242 | −5.565 | yes |
| O 24 | −0.08 | −124.791 | −119.343 | −5.448 | yes |
| O 25 | 0.08 | −124.913 | −119.345 | −5.568 | yes |
| O 26 | 0.39 | −125.278 | −119.798 | −5.480 | yes |
| Po 73 | 1.00 | −70.729 | −65.096 | −5.632 | yes |
| O 27 | 1.11 | −124.932 | −119.349 | −5.584 | yes |
| O 28 | 1.13 | −124.910 | −119.346 | −5.565 | yes |
| Po 74 | 1.31 | −70.597 | −65.096 | −5.500 | yes |
| O 29 | 1.42 | −125.506 | −119.797 | −5.708 | yes |
| Pt 57 | 1.43 | −101.784 | −96.242 | −5.542 | yes |
| Pt 58 | 1.43 | −101.746 | −96.242 | −5.504 | yes |
| O 30 | 1.44 | −125.390 | −119.797 | −5.593 | yes |
| Po 75 | 1.55 | −70.787 | −65.096 | −5.691 | yes |
| O 31 | 1.73 | −125.033 | −119.343 | −5.690 | yes |
| O 32 | 1.75 | −124.878 | −119.345 | −5.533 | yes |
| Po 76 | 1.86 | −70.511 | −65.096 | −5.415 | yes |
| O 33 | 2.48 | −125.413 | −119.799 | −5.614 | yes |
| O 34 | 2.71 | −125.668 | −119.349 | −6.319 |  |
| O 35 | 2.94 | −124.294 | −119.346 | −4.948 |  |
| Pt 60 | 3.18 | −102.041 | −96.242 | −5.800 |  |
| Pt 59 | 3.21 | −102.186 | −96.242 | −5.944 |  |
| O 36 | 3.39 | −124.563 | −119.343 | −5.220 |  |
| O 37 | 3.60 | −125.140 | −119.345 | −5.795 |  |
| O 38 | 3.80 | −125.692 | −119.798 | −5.893 |  |
| Po 78 | 4.39 | −70.890 | −65.096 | −5.794 |  |
| Po 77 | 4.79 | −70.660 | −65.096 | −5.563 |  |
| Pt 61 | 4.80 | −101.818 | −96.242 | −5.576 |  |
| O 44 | 4.81 | −125.417 | −119.345 | −6.072 |  |
| O 41 | 4.81 | −126.179 | −119.797 | −6.382 |  |
| O 42 | 4.82 | −125.382 | −119.797 | −5.585 |  |
| Pt 62 | 4.84 | −101.876 | −96.242 | −5.634 |  |
| O 40 | 4.86 | −125.141 | −119.346 | −5.795 |  |
| O 39 | 5.08 | −124.984 | −119.349 | −5.636 |  |
| Po 80 | 5.31 | −70.974 | −65.096 | −5.878 |  |
| Po 79 | 5.33 | −70.490 | −65.096 | −5.394 |  |
| Pt 63 | 5.44 | −101.386 | −96.242 | −5.144 |  |
| O 43 | 5.45 | −124.964 | −119.343 | −5.621 |  |
| O 45 | 5.83 | −125.613 | −119.799 | −5.814 |  |
| O 47 | 6.16 | −124.705 | −119.346 | −5.359 |  |
| O 46 | 6.33 | −124.503 | −119.349 | −5.154 |  |
| Pt 64 | 6.50 | −101.796 | −96.242 | −5.554 |  |
| O 48 | 7.04 | −124.206 | −119.345 | −4.861 |  |

The 33 inner atoms' mean shift is −5.556 eV, with a scatter of 0.087 about a slope that, if it went on, would drop 0.10 eV from the middle to a side.

So the crystal's valence top lies at 5.163 + (−5.556) = −0.393 eV on the slab's zero. The ionisation energy is 5.306 − (−0.393) = 5.698 eV, as the mean of 5.57 below and 5.83 above. The electron affinity is that less the gap, 5.698 − 1.312 = 4.386 eV.

At each point of the relaxation the driver returned the mean vacuum level and the held cores' mean potential, in eV.

| Point | Vacuum | Cores | Difference |
| --- | --- | --- | --- |
| 1 | 5.302 | −107.643 | 112.945 |
| 2 | 5.288 | −107.629 | 112.917 |
| 3 | 5.306 | −107.645 | 112.951 |

For both energies the error in eV is 0.087 for the inner cores' scatter, 0.102 for the field inside, 0.034 for the last step of the relaxation and 0.000 for the mesh, which combine as √(0.087² + 0.102² + 0.034² + 0.000²) = 0.138, with the mesh's taken from (110). The slab's highest filled level lies 0.06 eV below the crystal's valence top. Within the atoms' spheres it is 56% Pt d, 37% O p and 4% Pt s, with 87% on the 39% of the atoms that lie within 2.5 Å of the outermost. The slab's lowest empty level lies 0.75 eV below the crystal's conduction bottom. Within the atoms' spheres it is 37% Pt d, 32% O p and 10% Po p, with 87% on the 39% of the atoms that lie within 2.5 Å of the outermost.

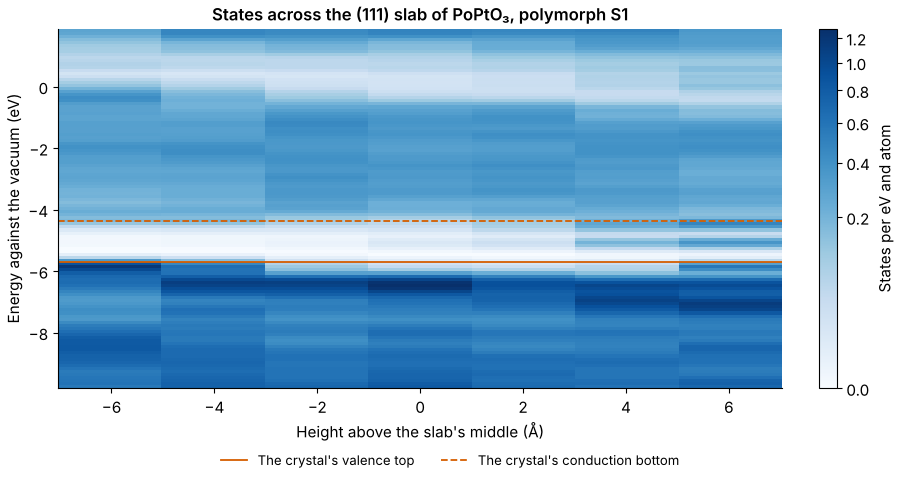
The density of states in slices across the (111) slab in r²SCAN+rVV10, counting only what lies within the atoms' spheres, with each atom shared between its two nearest slices. It comes from a 3×2×1 mesh with each level broadened by a Gaussian of 0.1 eV, so edges are blurred and a wide band can show false dips. The colour scale is stretched at its low end, so that faint states show.

These are the states per eV and atom near the edges, by slices of height in Å. Energies are in eV from the crystal's valence top.

| Energy | −7.0 to −5.0 | −5.0 to −3.0 | −3.0 to −1.0 | −1.0 to 1.0 | 1.0 to 3.0 | 3.0 to 5.0 | 5.0 to 7.0 |
| --- | --- | --- | --- | --- | --- | --- | --- |
| −2.46 | 0.783 | 0.557 | 0.440 | 0.587 | 0.541 | 0.541 | 0.513 |
| −2.26 | 0.646 | 0.571 | 0.543 | 0.657 | 0.579 | 0.606 | 0.566 |
| −2.06 | 0.534 | 0.560 | 0.504 | 0.535 | 0.450 | 0.486 | 0.503 |
| −1.86 | 0.345 | 0.495 | 0.389 | 0.408 | 0.400 | 0.506 | 0.557 |
| −1.66 | 0.405 | 0.611 | 0.474 | 0.504 | 0.514 | 0.705 | 0.846 |
| −1.46 | 0.386 | 0.575 | 0.534 | 0.565 | 0.643 | 0.908 | 1.098 |
| −1.26 | 0.333 | 0.487 | 0.518 | 0.630 | 0.738 | 1.078 | 1.040 |
| −1.06 | 0.410 | 0.732 | 0.768 | 0.846 | 0.744 | 0.924 | 0.779 |
| −0.86 | 0.547 | 0.958 | 0.955 | 1.210 | 0.868 | 0.967 | 0.890 |
| −0.66 | 0.662 | 1.106 | 1.094 | 1.241 | 0.909 | 0.903 | 0.894 |
| −0.46 | 0.688 | 0.772 | 0.627 | 0.672 | 0.497 | 0.365 | 0.373 |
| −0.26 | 0.985 | 0.608 | 0.149 | 0.100 | 0.077 | 0.072 | 0.424 |
| −0.06 | 0.890 | 0.454 | 0.072 | 0.024 | 0.015 | 0.033 | 0.301 |
| 0.14 | 0.055 | 0.025 | 0.003 | 0.001 | 0.000 | 0.000 | 0.004 |
| 0.34 | 0.000 | 0.000 | 0.000 | 0.000 | 0.001 | 0.007 | 0.012 |
| 0.54 | 0.000 | 0.000 | 0.001 | 0.008 | 0.021 | 0.139 | 0.256 |
| 0.74 | 0.000 | 0.000 | 0.001 | 0.007 | 0.018 | 0.127 | 0.237 |
| 0.94 | 0.002 | 0.003 | 0.004 | 0.005 | 0.016 | 0.042 | 0.036 |
| 1.14 | 0.042 | 0.047 | 0.032 | 0.033 | 0.083 | 0.236 | 0.350 |
| 1.34 | 0.178 | 0.187 | 0.108 | 0.069 | 0.103 | 0.220 | 0.342 |
| 1.54 | 0.202 | 0.193 | 0.171 | 0.159 | 0.201 | 0.189 | 0.153 |
| 1.74 | 0.211 | 0.232 | 0.291 | 0.223 | 0.254 | 0.240 | 0.184 |
| 1.94 | 0.165 | 0.190 | 0.291 | 0.221 | 0.233 | 0.304 | 0.259 |
| 2.14 | 0.205 | 0.234 | 0.346 | 0.308 | 0.319 | 0.314 | 0.273 |
| 2.34 | 0.209 | 0.234 | 0.351 | 0.339 | 0.380 | 0.343 | 0.298 |
| 2.54 | 0.253 | 0.254 | 0.349 | 0.315 | 0.346 | 0.286 | 0.243 |
| 2.74 | 0.280 | 0.288 | 0.402 | 0.344 | 0.383 | 0.319 | 0.251 |
| 2.94 | 0.264 | 0.268 | 0.351 | 0.333 | 0.358 | 0.319 | 0.227 |
| 3.14 | 0.289 | 0.299 | 0.366 | 0.378 | 0.409 | 0.348 | 0.267 |
| 3.34 | 0.313 | 0.350 | 0.397 | 0.337 | 0.365 | 0.333 | 0.277 |
| 3.54 | 0.352 | 0.416 | 0.383 | 0.322 | 0.340 | 0.394 | 0.370 |
| 3.74 | 0.394 | 0.408 | 0.345 | 0.304 | 0.317 | 0.394 | 0.408 |

## The (110) face

The slab has 60 atoms in 3 repeats of the crystal, and as cut is 15.2 Å thick. No thicker one was run in DFT.

This is VASP's electrostatic energy of an electron, averaged over planes, on the slab's own zero. Each pair is a height above the slab's middle in Å and the energy in eV.

```
−14.23 5.852; −13.73 5.852; −13.23 5.852; −12.73 5.851; −12.23 5.851; −11.73 5.851; −11.23 5.851; −10.73 5.850; −10.23 5.849; −9.73 5.841; −9.23 5.804; −8.73 5.612; −8.23 4.542; −7.73 −1.447; −7.23 −5.781; −6.73 −7.226; −6.23 −6.164; −5.73 −3.923; −5.23 −0.608; −4.73 −5.743; −4.23 −6.933; −3.73 −6.817; −3.23 −5.591; −2.73 −0.233; −2.23 −4.387; −1.73 −6.579; −1.23 −7.350; −0.73 −6.299; −0.23 −1.904; 0.27 −2.355; 0.77 −6.375; 1.27 −7.403; 1.77 −6.532; 2.27 −4.010; 2.77 −0.526; 3.27 −5.831; 3.77 −6.934; 4.27 −6.835; 4.77 −5.514; 5.27 −0.404; 5.77 −4.236; 6.27 −6.306; 6.77 −7.162; 7.27 −5.690; 7.77 −0.950; 8.27 4.652; 8.77 5.613; 9.27 5.786; 9.77 5.820; 10.27 5.827; 10.77 5.828; 11.27 5.829; 11.77 5.829; 12.27 5.830; 12.77 5.830; 13.27 5.830; 13.77 5.830; 14.27 5.830
```

The vacuum level, read 1.5 Å from the cell's edge, is 5.841 eV. It changes by 0.011 eV over the next 0.7 Å inward.

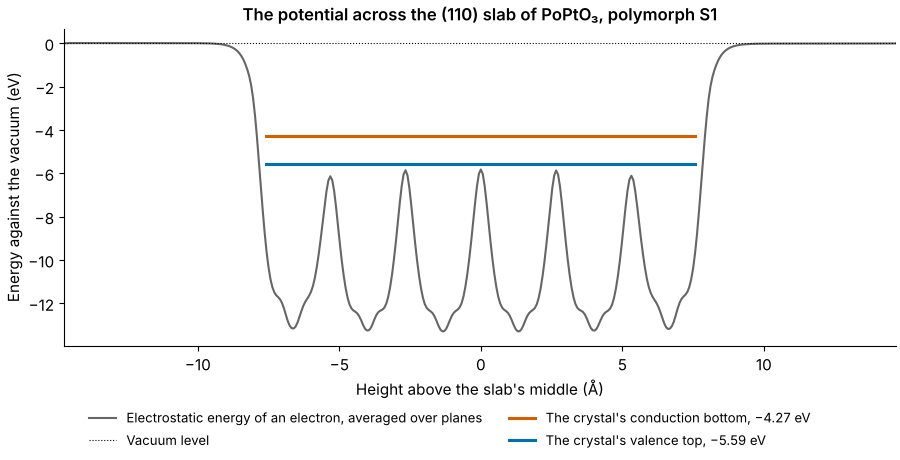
The potential across the (110) slab in r²SCAN+rVV10, with the crystal's band edges placed on it.

VASP printed the potential at each atom's core, and the levels at the k-points of the slab's highest filled one and its lowest empty one:

```
 average (electrostatic) potential at core
       1-123.6394       2-123.8287       3-123.6074       4-124.5494       5-124.1933
       6-123.9096       7-124.5200       8-124.7411       9-125.4581      10-124.6616
      11-124.2624      12-124.4644      13-124.3048      14-124.0219      15-124.6915
      16-124.7471      17-124.3182      18-124.2315      19-124.2270      20-124.3160
      21-124.7475      22-124.6970      23-124.0186      24-124.3117      25-124.4677
      26-124.2588      27-124.6661      28-125.4702      29-124.7635      30-124.5311
      31-123.9153      32-124.2118      33-124.5624      34-123.6363      35-123.8657
      36-123.6640      37-101.3546      38-100.6506      39-101.3329      40-101.2116
      41-101.1527      42-101.2431      43-101.2443      44-101.1520      45-101.2181
      46-101.3357      47-100.6664      48-101.3586      49 -69.9158      50 -69.7635
      51 -69.9386      52 -70.1621      53 -70.0855      54 -69.9516      55 -69.9506
      56 -70.0848      57 -70.1728      58 -69.9450      59 -69.7879      60 -69.9402
```
